# The electronic properties of each polymorph of CaAlSClO

The nominal charges in CaAlSClO are Ca +2, Al +3, S -2, Cl -1 and O -2. A search with a learned interatomic potential found its low states, of which a few were chosen to stand for the rest. The states were relaxed in DFT (VASP 6.6.1, r²SCAN+rVV10, PAW, a cutoff of 600 eV, no spin-orbit coupling and no U), keeping their symmetry. They were picked by the potential's energies, as the lowest states of the close polymorphs and of some unlike ones, so some low states are left out. The relaxations used a coarser k-mesh than the final energies and bands. A structure is given by its space group, its conventional cell in Å and degrees, and one atom of each site, with its Wyckoff position and fractional coordinates. Wave vectors and meshes refer to the primitive cell that was calculated, which isn't always the one printed. An atom's neighbours are those within 1.2 times the distance of its nearest, with each distance scaled by the two atoms' covalent radii, and any within the sum of those radii.

The states, with their space group (at a looser tolerance than in the listed structures), their energy in meV per atom above the lowest in DFT and in the learned potential, their volume in Å³/atom, and their r²SCAN+rVV10 gap in eV:
S2 (an ordered state), P1: 0.0, 0.0, 20.96, 3.55 (5.56 in the hybrid)
S3 (an ordered state), P1: +2.2, +2.5, 20.85, 3.50 (5.52 in the hybrid)
S5 (an ordered state), P1: +2.4, +2.8, 20.72, 3.47 (5.48 in the hybrid)
S4 (an ordered state), P1: +2.6, +2.5, 21.16, 3.43 (5.46 in the hybrid)
S8 (an ordered state), P1: +3.5, +4.1, 20.87, 3.52 (5.55 in the hybrid)
S6 (an ordered state), P1: +3.7, +4.1, 20.87, 3.34 (5.34 in the hybrid)
S9 (an ordered state), P1: +4.0, +4.3, 21.02, 3.46 (5.49 in the hybrid)
S7 (an ordered state), P1: +4.5, +4.1, 21.21, 3.50 (5.53 in the hybrid)
S1 (an ordered state), C2: +6.8, 0.0, 22.48, 4.47 (6.54 in the hybrid)
S302 (an ordered state), P21/c: +14.5, +14.8, 19.85, 4.48 (6.58 in the hybrid)
S241 (an ordered state), P21/c: +17.7, +12.9, 21.21, 4.83 (6.96 in the hybrid)
The hybrid's share of exact exchange is 1/ε∞. For S1, S9, S241, S302, S3, S5, S4, S6, S7 and S8 it was taken from another low structure's ε∞. Any other ordering takes its framework's.

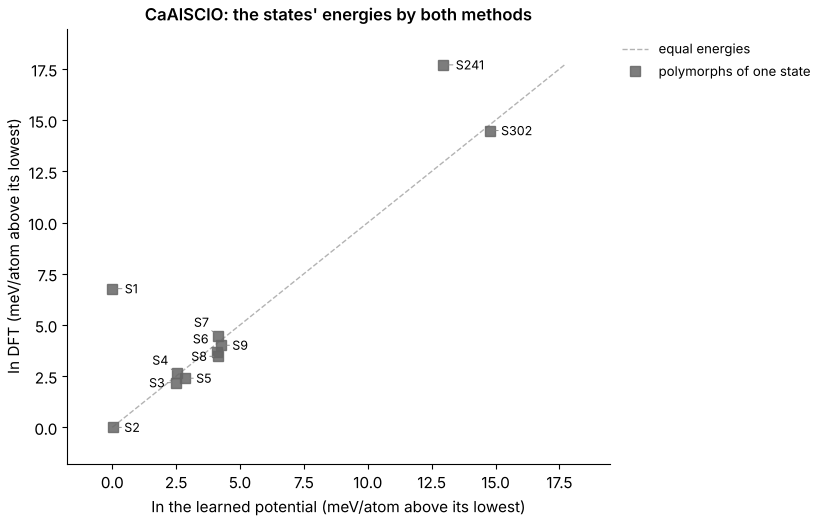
The static energies of the 11 states relaxed in r²SCAN+rVV10 against the learned potential's, by polymorph. DFT puts S2 lowest, and the potential's lowest of these, S1, 6.8 meV/atom above it. After a common shift the two differ by 2.4 meV/atom, as a root mean square.

## Each polymorph's properties

The polymorphs' properties are for static structures, with no thermal expansion and no shift of the gap by vibrations.

Polymorph S2, which is taken as one ordered structure:
volume: 20.96 Å³/atom
r²SCAN+rVV10 gap: 3.549 eV
r²SCAN+rVV10 direct gap: 3.559 eV
gap in the hybrid: 5.562 eV
mean inverse hole mass: 0.35 per electron mass
mean inverse electron mass: 2.05 per electron mass
framework's ε∞: 3.19

Polymorph S3, which is taken as one ordered structure:
volume: 20.85 Å³/atom
r²SCAN+rVV10 gap: 3.500 eV
r²SCAN+rVV10 direct gap: 3.500 eV
gap in the hybrid: 5.516 eV
mean inverse hole mass: 0.27 per electron mass
mean inverse electron mass: 1.98 per electron mass

Polymorph S5, which is taken as one ordered structure:
volume: 20.72 Å³/atom
r²SCAN+rVV10 gap: 3.470 eV
r²SCAN+rVV10 direct gap: 3.532 eV
gap in the hybrid: 5.476 eV
mean inverse hole mass: 0.65 per electron mass
mean inverse electron mass: 1.94 per electron mass

Polymorph S4, which is taken as one ordered structure:
volume: 21.16 Å³/atom
r²SCAN+rVV10 gap: 3.433 eV
r²SCAN+rVV10 direct gap: 3.509 eV
gap in the hybrid: 5.464 eV
mean inverse hole mass: 0.87 per electron mass
mean inverse electron mass: 1.75 per electron mass

Polymorph S8, which is taken as one ordered structure:
volume: 20.87 Å³/atom
r²SCAN+rVV10 gap: 3.522 eV
r²SCAN+rVV10 direct gap: 3.569 eV
gap in the hybrid: 5.549 eV
mean inverse hole mass: 0.54 per electron mass
mean inverse electron mass: 1.89 per electron mass

Polymorph S6, which is taken as one ordered structure:
volume: 20.87 Å³/atom
r²SCAN+rVV10 gap: 3.341 eV
r²SCAN+rVV10 direct gap: 3.406 eV
gap in the hybrid: 5.338 eV
mean inverse hole mass: 0.68 per electron mass
mean inverse electron mass: 2.02 per electron mass

Polymorph S9, which is taken as one ordered structure:
volume: 21.02 Å³/atom
r²SCAN+rVV10 gap: 3.457 eV
r²SCAN+rVV10 direct gap: 3.540 eV
gap in the hybrid: 5.492 eV
mean inverse hole mass: 0.88 per electron mass
mean inverse electron mass: 1.75 per electron mass

Polymorph S7, which is taken as one ordered structure:
volume: 21.21 Å³/atom
r²SCAN+rVV10 gap: 3.505 eV
r²SCAN+rVV10 direct gap: 3.505 eV
gap in the hybrid: 5.530 eV
mean inverse hole mass: 0.48 per electron mass
mean inverse electron mass: 1.90 per electron mass

Polymorph S1, which is taken as one ordered structure:
volume: 22.48 Å³/atom
r²SCAN+rVV10 gap: 4.471 eV
r²SCAN+rVV10 direct gap: 4.486 eV
gap in the hybrid: 6.537 eV
mean inverse hole mass: 0.10 per electron mass
mean inverse electron mass: 2.04 per electron mass

Polymorph S302, which is taken as one ordered structure:
volume: 19.85 Å³/atom
r²SCAN+rVV10 gap: 4.476 eV
r²SCAN+rVV10 direct gap: 4.585 eV
gap in the hybrid: 6.579 eV
mean inverse hole mass: 0.21 per electron mass
mean inverse electron mass: 2.03 per electron mass

Polymorph S241, which is taken as one ordered structure:
volume: 21.21 Å³/atom
r²SCAN+rVV10 gap: 4.830 eV
r²SCAN+rVV10 direct gap: 4.830 eV
gap in the hybrid: 6.963 eV
mean inverse hole mass: 0.31 per electron mass
mean inverse electron mass: 2.27 per electron mass

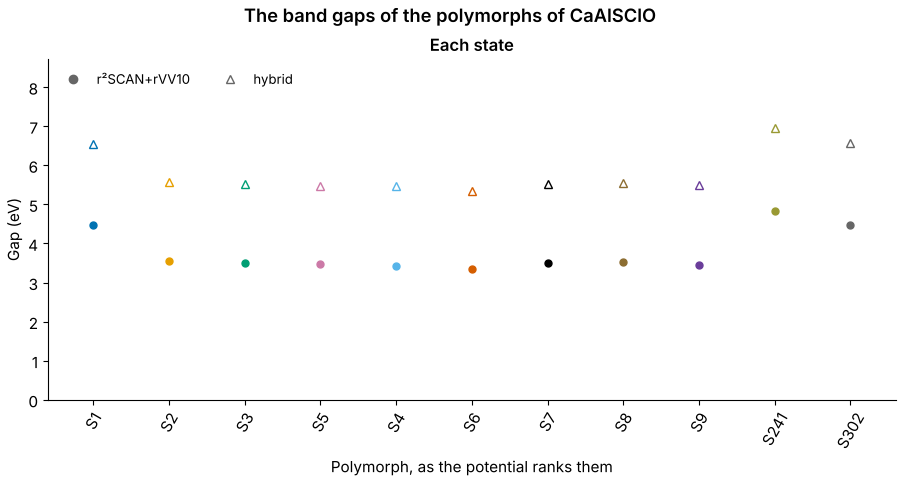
The gaps of each polymorph's states that have DFT, with the hybrid's as triangles; in r²SCAN+rVV10 S1 has 4.47 eV.

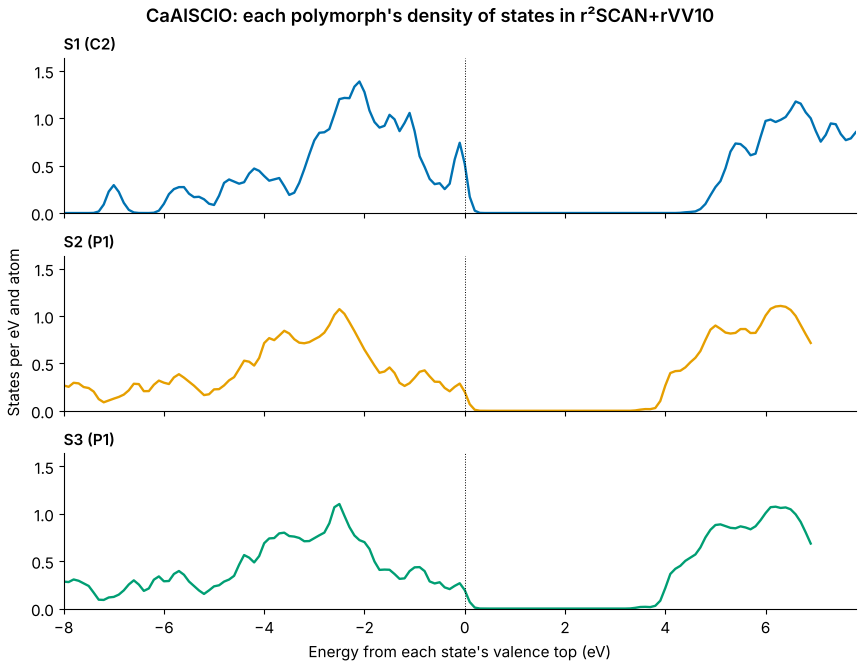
The density of states of S1, S2 and S3, the lowest 3 polymorphs in the potential at 300 K that have DFT. Each state's valence top is put at 0, and each is smeared by 0.1 eV.
